# The orderings of Cs2KZn6H12Au3N6O30 on framework F3

The nominal charges in Cs2KZn6H12Au3N6O30 are Cs +1, K +1, Zn +2, H +1, Au +1, N +5 and O -2. This lists ways in which its elements can be arranged on one framework, each relaxed, atoms and cell together. These energies come from a learned interatomic potential, not from DFT, and are for static structures at zero pressure.

Framework F3 was taken from state S9. In its cell of 60 atoms, K, Cs and Au share sites, which gives 60 arrangements. With the shared sites taken as alike it has space group P1, and 1 symmetry operations map the cell on itself. Symmetry leaves 60 distinct ones, and all were relaxed. In 49 the atoms left the framework as they relaxed.

The mean cell, in Å and degrees: a 8.468, b 8.571, c 12.155, α 79.5, β 89.4, γ 65.5
Its other atoms, in fractional coordinates:
Zn 0.141 0.415 0.169
Zn 0.340 0.999 0.098
Zn 0.450 0.405 0.028
Zn 0.792 0.464 0.004
Zn 0.110 0.586 0.892
Zn 0.448 0.838 0.867
H 0.914 0.912 0.855
H 0.172 0.853 0.208
H 0.578 0.765 0.212
H 0.338 0.145 0.906
H 0.711 0.249 0.917
H 0.856 0.413 0.212
H 0.711 0.847 0.797
H 0.008 0.361 0.866
H 0.404 0.391 0.825
H 0.524 0.667 0.060
H 0.189 0.679 0.075
H 0.426 0.167 0.205
N 0.984 0.316 0.586
N 0.109 0.543 0.366
N 0.219 0.776 0.712
N 0.693 0.213 0.701
N 0.366 0.866 0.387
N 0.636 0.276 0.269
O 0.173 0.892 0.128
O 0.899 0.806 0.881
O 0.340 0.034 0.938
O 0.559 0.803 0.148
O 0.914 0.430 0.147
O 0.711 0.268 0.994
O 0.786 0.169 0.788
O 0.271 0.851 0.636
O 0.613 0.140 0.295
O 0.265 0.006 0.346
O 0.830 0.437 0.563
O 0.003 0.665 0.301
O 0.317 0.743 0.390
O 0.744 0.295 0.322
O 0.041 0.217 0.520
O 0.121 0.541 0.466
O 0.128 0.699 0.697
O 0.733 0.137 0.623
O 0.258 0.774 0.814
O 0.211 0.414 0.327
O 0.506 0.839 0.425
O 0.547 0.346 0.695
O 0.069 0.301 0.671
O 0.548 0.396 0.189
O 0.342 0.390 0.891
O 0.542 0.623 0.989
O 0.972 0.444 0.905
O 0.608 0.850 0.757
O 0.341 0.206 0.142
O 0.203 0.570 0.055
The shared sites:
1 0.949 0.935 0.460
2 0.480 0.519 0.522
3 0.399 0.126 0.553
4 0.758 0.625 0.678
5 0.938 0.073 0.067
6 0.761 0.832 0.050

Each line gives the elements on the shared sites in that order, the space group before relaxing if it isn't P1, the number of arrangements that symmetry makes the same as this one, the relaxed volume in Å³/atom, and the energy in meV per atom above the lowest state of Cs2KZn6H12Au3N6O30 that the search found. 

Cs Au Cs Au Au K, ×1, 13.39, +29.1
Au Cs Au Cs K Au, ×1, 12.90, +26.7, left the framework
Au Cs K Au Au Cs, ×1, 13.98, +45.2, left the framework
K Au Cs Au Cs Au, ×1, 13.02, +24.5, left the framework
Cs Cs K Au Au Au, ×1, 12.99, +4.1
Cs Au Au Cs Au K, ×1, 13.75, +33.6, left the framework
Au K Cs Cs Au Au, ×1, 12.81, +25.1, left the framework
Au Cs Au K Cs Au, ×1, 13.59, +31.3, left the framework
Au Cs Cs Au K Au, ×1, 13.09, +27.9, left the framework
Cs K Au Au Au Cs, ×1, 13.53, +35.2, left the framework
K Au Au Cs Cs Au, ×1, 13.60, +35.7, left the framework
K Au Cs Cs Au Au, ×1, 12.79, +22.4
Au K Au Cs Cs Au, ×1, 13.16, +29.0, left the framework
Au Cs Cs K Au Au, ×1, 13.24, +28.9, left the framework
Cs Au Au Au Cs K, ×1, 13.32, +59.2, left the framework
Au K Cs Au Cs Au, ×1, 13.64, +31.9, left the framework
Au Au Cs K Cs Au, ×1, 12.69, +47.3
Au Au K Cs Au Cs, ×1, 13.51, +58.1, left the framework
Cs Cs Au Au Au K, ×1, 13.32, +31.2, left the framework
Cs Au K Cs Au Au, ×1, 13.03, +25.3
Cs Au Au Au K Cs, ×1, 13.14, +48.7, left the framework
Au Au Cs Cs K Au, ×1, 13.21, +45.6, left the framework
K Cs Au Au Cs Au, ×1, 13.17, +31.1, left the framework
K Cs Cs Au Au Au, ×1, 12.74, +5.2
Au Au K Au Cs Cs, ×1, 14.07, +61.5, left the framework
Cs Au Au K Au Cs, ×1, 13.54, +41.0, left the framework
K Cs Au Cs Au Au, ×1, 13.10, +9.3, left the framework
Cs Au K Au Cs Au, ×1, 13.08, +23.0, left the framework
K Au Au Au Cs Cs, ×1, 13.10, +56.4, left the framework
Au Au Cs Cs Au K, ×1, 13.98, +51.3, left the framework
Cs K Au Cs Au Au, ×1, 12.90, +8.2, left the framework
Cs Cs Au Au K Au, ×1, 13.34, +25.3, left the framework
Au K Cs Au Au Cs, ×1, 14.46, +44.5, left the framework
Au Cs K Cs Au Au, ×1, 13.00, +25.0, left the framework
Cs K Cs Au Au Au, ×1, 12.85, +1.7
Au Cs Au Au K Cs, ×1, 14.22, +70.2, left the framework
Au K Au Cs Au Cs, ×1, 13.30, +39.4, left the framework
Au Cs Au K Au Cs, ×1, 13.35, +40.0, left the framework
Au Au Cs Au Cs K, ×1, 13.47, +66.3, left the framework
Cs K Au Au Cs Au, ×1, 13.20, +31.0, left the framework
K Au Au Cs Au Cs, ×1, 13.63, +40.0, left the framework
Au K Au Au Cs Cs, ×1, 14.00, +71.4, left the framework
Cs Cs Au K Au Au, ×1, 12.97, +7.3, left the framework
Au Au Au Cs Cs K, ×1, 13.79, +61.1, left the framework
Au Cs K Au Cs Au, ×1, 13.42, +34.6, left the framework
K Au Cs Au Au Cs, ×1, 13.31, +33.6
Au Cs Cs Au Au K, ×1, 14.03, +40.8, left the framework
Au Au Cs Au K Cs, ×1, 13.63, +50.8, left the framework
Au Au Au K Cs Cs, ×1, 13.48, +58.2, left the framework
Cs Au Au Cs K Au, ×1, 13.48, +33.9, left the framework
Cs Au K Au Au Cs, ×1, 13.63, +34.4
Au Cs Au Cs Au K, ×1, 13.31, +36.7, left the framework
Au Au Au Cs K Cs, ×1, 13.27, +53.3, left the framework
Cs Au Au K Cs Au, ×1, 13.72, +31.9, left the framework
Cs Au Cs Au K Au, ×1, 13.04, +21.0, left the framework
K Cs Au Au Au Cs, ×1, 12.98, +36.7, left the framework
Cs Au Cs K Au Au, ×1, 13.02, +21.6
Au Au Cs K Au Cs, ×1, 13.17, +62.0
Au Au K Cs Cs Au, ×1, 13.20, +36.7, left the framework
Au Cs Au Au Cs K, ×1, 13.79, +63.8, left the framework

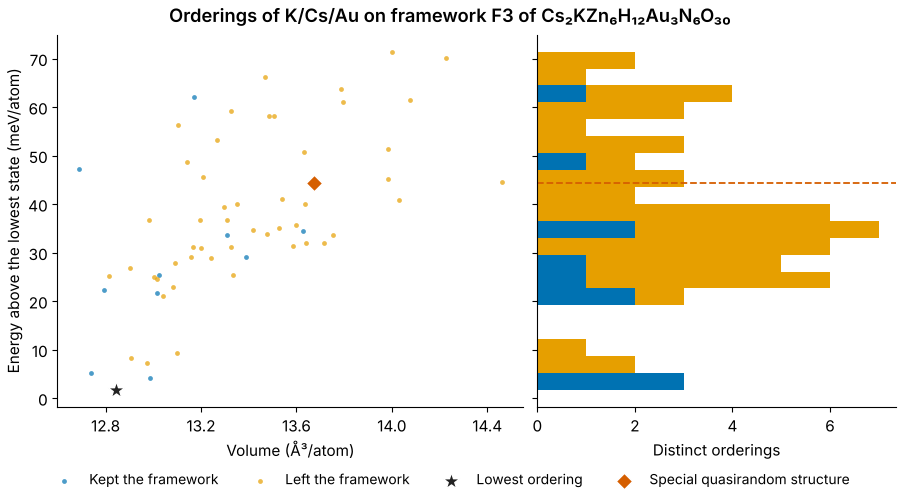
The 60 distinct orderings of K/Cs/Au in the 60-atom cell of framework F3 lie from +1.7 to +71.4 meV/atom once relaxed. The special quasirandom structure lies at +44.3. The mean over all arrangements is +36.8. In 49 the atoms left the framework.
